# The vibrations of Si3Sn2Se9O

The nominal charges in Si3Sn2Se9O are Si +4, Sn +4, Se -2 and O -2. These are the harmonic vibrations of its low states, in a learned interatomic potential.

## S1, at 0.0 meV/atom

Harmonic phonons, in a supercell of 60 atoms: the mean frequency is 6.65 THz and the highest 33.64 THz.
At the few wave vectors tested for instability, no mode lies below 0.3i THz.
The zero-point energy is 41.2 meV/atom. The vibrational free energy is -16.7 meV/atom at 300 K and -321.9 at 900 K, with entropies of 4.09 and 7.21 k per atom.

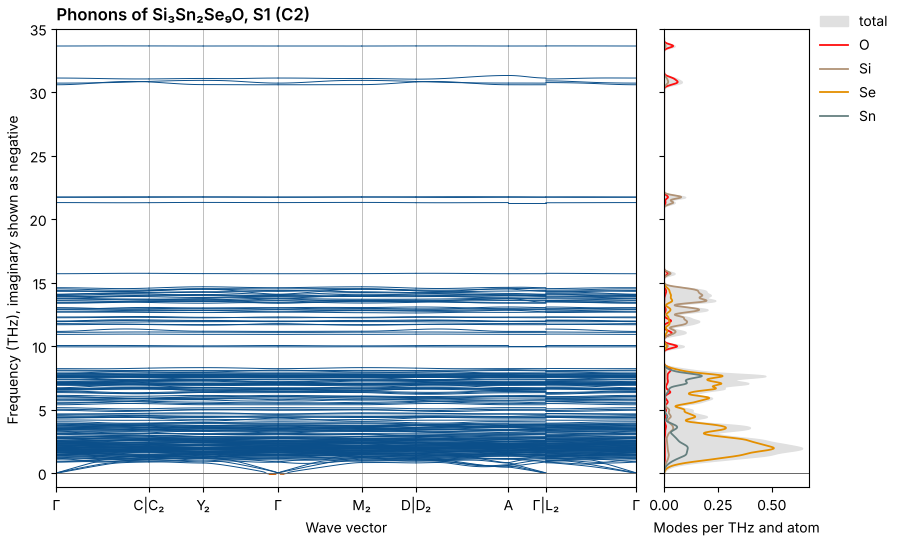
The phonon dispersion of S1, the lowest state, and its density of states by element, from finite displacements in a supercell of 480 atoms in the learned potential, with no splitting of longitudinal and transverse optical modes at Γ. No branch is imaginary by more than 0.1i THz. The top tenth of the frequency range, which ends near 33.7 THz, is 79% O and 21% Si by kinetic energy, and the lowest 15% of the modes are 75% Se and 20% Sn.

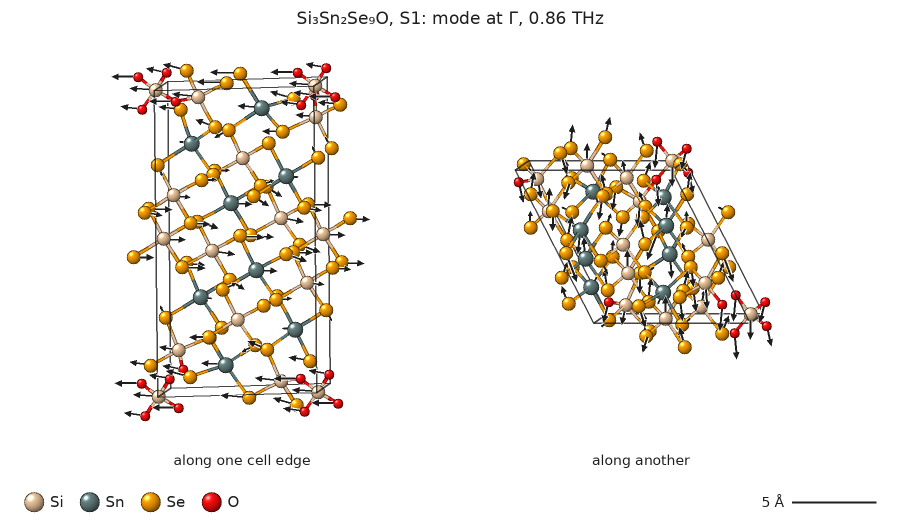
The lowest optical mode at Γ, in S1: 0.86 THz (29 cm⁻¹). By kinetic energy it is 71% Se and 17% Sn. The arrows give the atoms' displacements, much enlarged and seen along two edges of the cell. Those under 15% of the largest are left out.

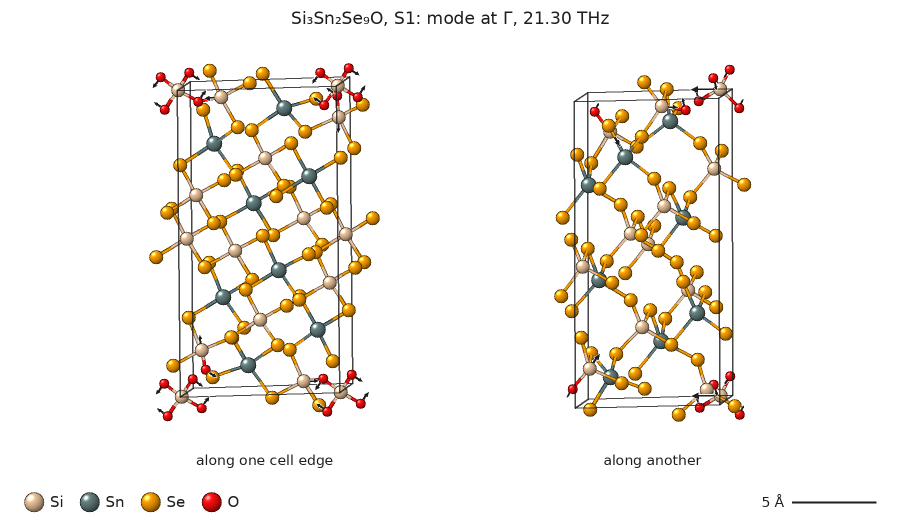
The mode at Γ in which Si carries most of the motion, in S1: 21.30 THz (711 cm⁻¹). By kinetic energy it is 86% Si and 14% O. The arrows give the atoms' displacements, much enlarged and seen along two edges of the cell. Those under 15% of the largest are left out.

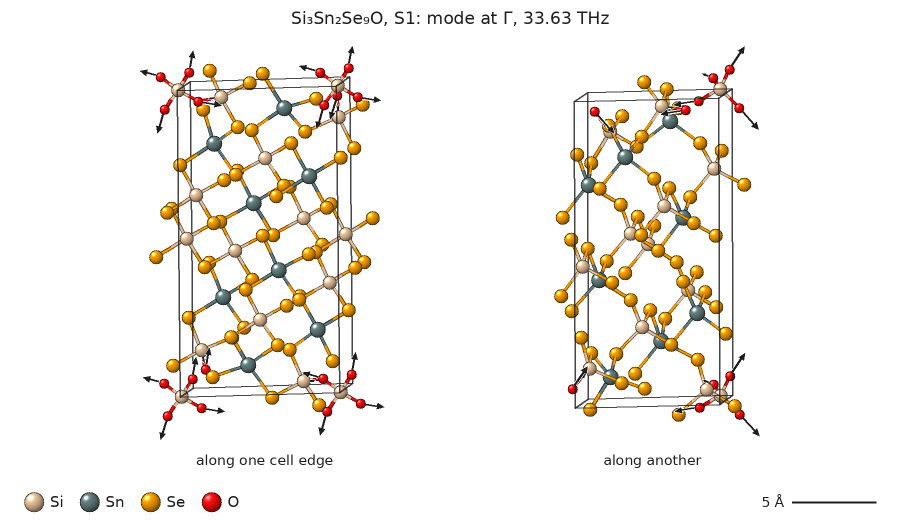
The highest mode at Γ, in S1: 33.63 THz (1122 cm⁻¹). By kinetic energy it is 85% O and 15% Si. The arrows give the atoms' displacements, much enlarged and seen along two edges of the cell. Those under 15% of the largest are left out.

## S2, at +0.7 meV/atom

Harmonic phonons, in a supercell of 90 atoms: the mean frequency is 6.68 THz and the highest 30.88 THz.
At the few wave vectors tested for instability, no mode lies below 0.3i THz.
The zero-point energy is 41.4 meV/atom. The vibrational free energy is -16.8 meV/atom at 300 K and -322.0 at 900 K, with entropies of 4.09 and 7.21 k per atom.

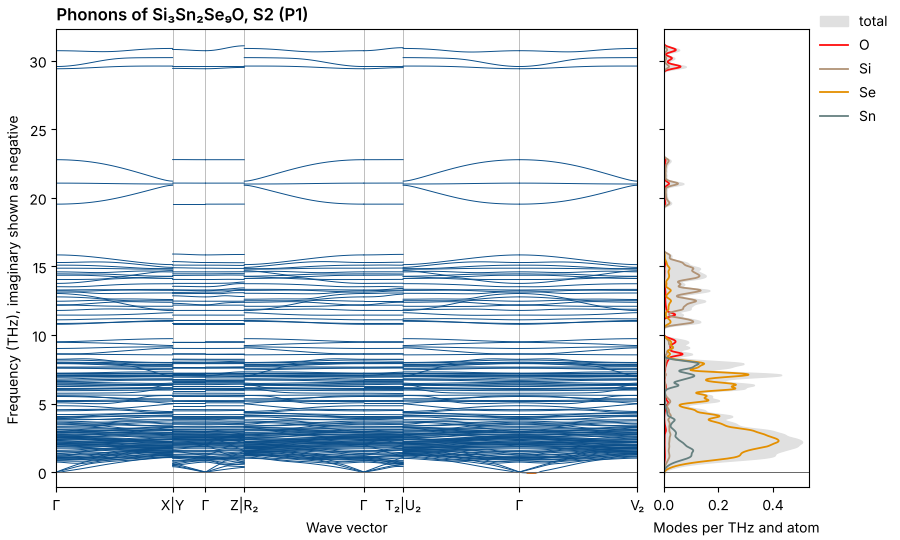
The phonon dispersion of S2, at +0.7 meV/atom, and its density of states by element, from finite displacements in a supercell of 720 atoms in the learned potential, with no splitting of longitudinal and transverse optical modes at Γ. No branch is imaginary by more than 0.1i THz. The top tenth of the frequency range, which ends near 31.1 THz, is 77% O and 23% Si by kinetic energy, and the lowest 15% of the modes are 70% Se and 24% Sn.

## S99, at +4.7 meV/atom

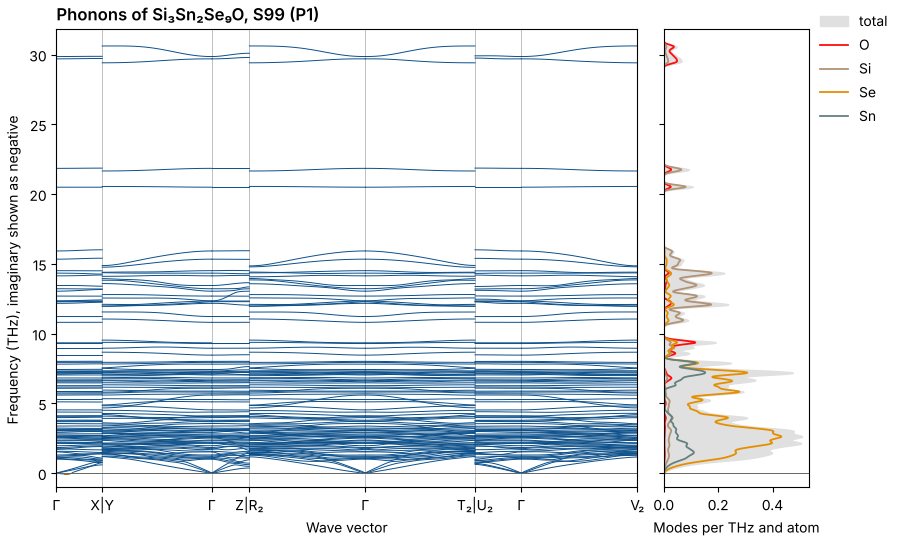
The phonon dispersion of S99, at +4.7 meV/atom, and its density of states by element, from finite displacements in a supercell of 480 atoms in the learned potential, with no splitting of longitudinal and transverse optical modes at Γ. No branch is imaginary by more than 0.1i THz. The top tenth of the frequency range, which ends near 30.6 THz, is 77% O and 23% Si by kinetic energy, and the lowest 15% of the modes are 69% Se and 25% Sn.
